# Inelastic neutron scattering: Ca2Hf3Se8S24, polymorph S2

The nominal charges in Ca2Hf3Se8S24 are Ca +2, Hf +4, Se +4 and S -2.

The phonons here are calculated in the learned interatomic potential that was used for the structure search.

A neutron that creates a phonon loses that phonon's energy, so the scattering at each momentum transfer Q maps the spectrum. For one mode of angular frequency ω and eigenvector e, the strength is |Σ b·exp(−Q·U·Q/2)·(Q·e)/√m|²·(n + 1)·ħ/(2ω). Σ runs over the primitive cell's N atoms, b is the natural element's coherent scattering length in pymatgen's table, U the atom's mean square displacement, m its mass and n the mode's occupation. The dynamical matrix is taken at Q with the atoms' positions in its phases, so e already holds the phase factor through which the atoms interfere. S(Q, E) is the sum of the strengths in an energy bin, averaged over the directions of Q, and divided by N and by the bin's width. Modes under 0.1 THz are left out.

## Polymorph S2

The phonons are the learned potential's, from a supercell of 1813 atoms. In each of 40 shells of Q, 0.25 1/Å thick, 100 vectors were drawn at random. The table gives S(Q, E) in thousandths of fm² per meV and atom, averaged over ranges of Q in 1/Å. Empty rows are skipped. Below the optical modes the scattering comes from few of the vectors, and is the least sure. Warming fills the low modes, but its thermal factor also weakens every one-phonon line, so the warm spectrum can lie under the cold one at high energies.

| Energy (meV) | 20 K, Q 0 to 2 | 20 K, Q 2 to 4 | 20 K, Q 4 to 6 | 20 K, Q 6 to 8 | 20 K, Q 8 to 10 | 300 K, Q 2 to 10 |
| --- | --- | --- | --- | --- | --- | --- |
| 0.0 to 1.7 | 1.5 | 20.3 | 47.0 | 53.9 | 134.2 | 250.1 |
| 1.7 to 3.4 | 7.1 | 90.7 | 182.3 | 322.8 | 496.7 | 638.2 |
| 3.4 to 5.1 | 5.9 | 65.4 | 143.7 | 272.9 | 397.7 | 388.9 |
| 5.1 to 6.8 | 5.1 | 51.1 | 123.8 | 214.2 | 323.4 | 259.1 |
| 6.8 to 8.6 | 3.5 | 33.3 | 81.7 | 146.7 | 222.8 | 149.0 |
| 8.6 to 10.3 | 3.0 | 27.9 | 67.8 | 128.3 | 185.2 | 113.8 |
| 10.3 to 12.0 | 2.5 | 23.2 | 58.5 | 101.8 | 154.9 | 84.0 |
| 12.0 to 13.7 | 1.7 | 17.0 | 41.1 | 74.5 | 106.5 | 54.5 |
| 13.7 to 15.4 | 1.6 | 14.9 | 37.4 | 69.6 | 100.1 | 47.4 |
| 15.4 to 17.1 | 1.1 | 10.0 | 24.9 | 45.9 | 64.5 | 27.0 |
| 17.1 to 18.8 | 1.3 | 12.3 | 29.6 | 55.7 | 81.5 | 28.4 |
| 18.8 to 20.5 | 0.9 | 7.6 | 18.3 | 35.2 | 51.3 | 21.5 |
| 20.5 to 22.3 | 0.2 | 2.4 | 5.5 | 10.5 | 15.2 | 6.4 |
| 22.3 to 24.0 | 0.6 | 4.2 | 10.1 | 19.1 | 29.1 | 10.0 |
| 24.0 to 25.7 | 0.5 | 3.7 | 9.3 | 16.6 | 25.2 | 9.6 |
| 25.7 to 27.4 | 0.5 | 3.5 | 8.8 | 15.6 | 23.0 | 7.7 |
| 27.4 to 29.1 | 0.6 | 3.9 | 9.5 | 17.9 | 25.9 | 9.4 |
| 29.1 to 30.8 | 1.2 | 5.3 | 14.8 | 25.9 | 38.5 | 10.3 |
| 30.8 to 32.5 | 1.6 | 7.6 | 21.2 | 37.5 | 54.4 | 13.4 |
| 32.5 to 34.2 | 0.5 | 2.9 | 7.3 | 13.2 | 19.4 | 6.9 |
| 34.2 to 35.9 | 1.2 | 5.8 | 15.7 | 28.1 | 41.4 | 11.7 |
| 35.9 to 37.7 | 0.7 | 3.3 | 9.3 | 17.3 | 24.4 | 7.6 |
| 37.7 to 39.4 | 0.3 | 1.2 | 3.4 | 6.5 | 9.6 | 3.2 |
| 39.4 to 41.1 | 0.1 | 0.8 | 1.7 | 3.5 | 4.8 | 1.5 |
| 42.8 to 44.5 | 0.2 | 0.7 | 2.3 | 4.0 | 5.3 | 1.3 |
| 44.5 to 46.2 | 0.5 | 2.0 | 6.1 | 11.1 | 15.0 | 4.1 |
| 46.2 to 47.9 | 0.0 | 0.0 | 0.0 | 0.0 | 0.0 | 0.0 |
| 47.9 to 49.6 | 0.3 | 1.3 | 4.3 | 7.0 | 9.8 | 2.2 |
| 49.6 to 51.4 | 0.3 | 1.1 | 3.4 | 5.8 | 7.4 | 1.6 |
| 53.1 to 54.8 | 0.1 | 0.3 | 1.0 | 1.5 | 2.1 | 0.6 |
| 54.8 to 56.5 | 0.2 | 0.7 | 2.2 | 3.4 | 5.1 | 1.0 |
| 56.5 to 58.2 | 0.1 | 0.4 | 1.2 | 2.0 | 2.7 | 0.7 |
| 58.2 to 59.9 | 0.1 | 0.4 | 1.2 | 1.8 | 2.8 | 0.7 |
| 59.9 to 61.6 | 0.2 | 0.7 | 2.3 | 3.5 | 6.0 | 1.5 |
| 61.6 to 63.3 | 0.3 | 1.1 | 3.3 | 4.7 | 7.7 | 1.5 |
| 63.3 to 65.0 | 0.2 | 0.7 | 2.3 | 3.1 | 5.1 | 1.3 |
| 65.0 to 66.8 | 0.1 | 0.3 | 1.1 | 1.6 | 2.5 | 0.6 |

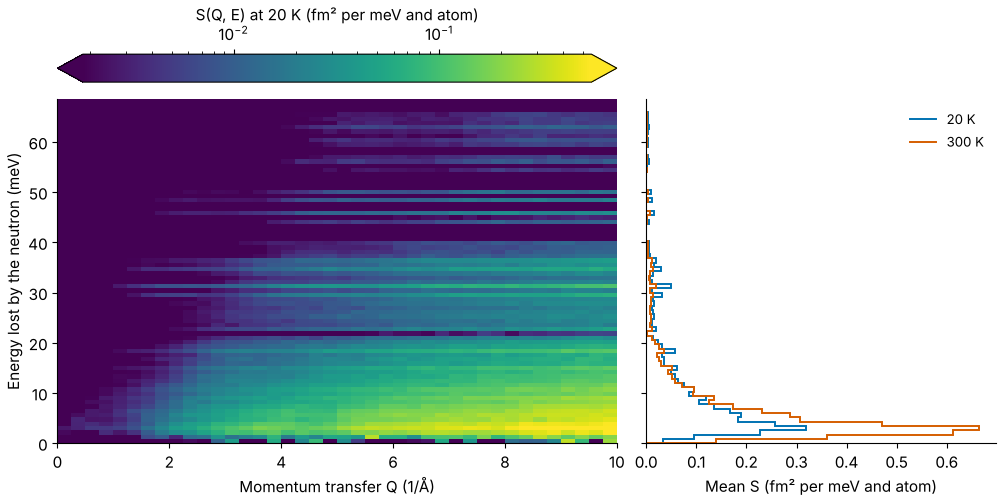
The coherent one-phonon scattering by a powder of S2 at 20 K (left, on a logarithmic scale), and its mean over Q from 2 to 10 1/Å at two temperatures (right). The speckle comes from sampling 100 vectors in each shell of Q.

These are the peaks of the mean spectrum at 20 K. A peak is a bin, 0.86 meV wide, that stands over three combined standard errors above the dip between it and any higher one. The search starts after the first bin that lies wholly above 0.1 THz, and at most the ten highest are listed.

| Energy (meV) | THz | S (fm² per meV and atom) | Standard error of S over ten batches of directions |
| --- | --- | --- | --- |
| 3.0 | 0.72 | 0.3198 | ±0.0063 |
| 9.0 | 2.17 | 0.1187 | ±0.0020 |
| 10.7 | 2.59 | 0.0947 | ±0.0009 |
| 15.0 | 3.62 | 0.0617 | ±0.0008 |
| 18.4 | 4.45 | 0.0577 | ±0.0006 |
| 22.7 | 5.48 | 0.0196 | ±0.0004 |
| 29.5 | 7.14 | 0.0311 | ±0.0005 |
| 31.2 | 7.55 | 0.0485 | ±0.0006 |
| 34.7 | 8.38 | 0.0292 | ±0.0003 |
| 36.4 | 8.80 | 0.0201 | ±0.0002 |

## Limits

As a test, six supercells were drawn from the harmonic phonons' own distribution of displacements, with zero-point motion. This is the rms force that the harmonic constants miss in them, as a share of the whole, at the first of 100, 300 and 600 K where it passes 40%. The test's supercell is smaller than the phonons', and has harmonic constants of its own. A large share need not shift an element's mean frequency much.

| T (K) | All atoms of S2 | S | Ca | Se | Hf |
| --- | --- | --- | --- | --- | --- |
| 600 | 39% | 39% | 41% | 42% | 33% |

The bars cover the sampling alone. Incoherent scattering, absorption, scattering by several phonons and the modes' widths are left out, as is which Q and E an instrument can reach. For Se in S2 42% of the rms force isn't harmonic at 600 K, so that element's motion is rough from there. No separate long-range electric term is added to the phonons, so the splitting of longitudinal from transverse optical modes is missing at Γ and rough near it.
